# Thermoelectric transport: K2NaCa6Ta6Tl2CuO24, polymorph S98

The bands are VASP's, in r²SCAN, with a Hubbard U where the polymorph has one.

The nominal charges in K2NaCa6Ta6Tl2CuO24 are K +1, Na +1, Ca +2, Ta +5, Tl +1, Cu +1 and O -2.

## Thermoelectric transport in K2NaCa6Ta6Tl2CuO24 (S98)

The values are those of state S98, which stands for the polymorph. The bands, and any rates of scattering, are those of the calculation of the carriers.

### From the bands alone

The Seebeck coefficient S is the mean entropy that a carrier takes with it, over its charge. It depends on how the time between collisions changes with energy, and not on its size, so with few carriers, all of one kind, the bands nearly settle it. Rigid bands are filled to each doping. Two simple models show how much it hangs on the scattering: one time for all carriers, and a rate in proportion to the density of states, as sound waves give. σ/τ is the conductivity for each second of that one time. A mean S is tr(σS)/tr σ, in which each direction counts by its conductivity, so off-diagonal terms can put it outside the three entries shown. The second model's rate can turn the sign of S, which is that model's doing and no prediction. Where heat excites about as many carriers as the doping gives, electrons and holes cancel in S, which then hangs on the gap and on the ratio of their times.

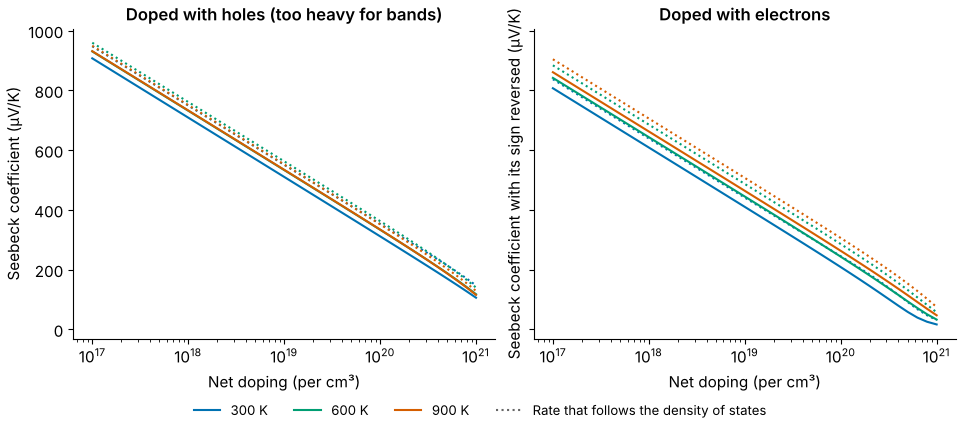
The Seebeck coefficient of K2NaCa6Ta6Tl2CuO24 (S98) from its bands alone, for grains side by side. Solid lines give every carrier the same time between collisions, and dotted ones a rate of scattering in proportion to the density of states. Where the carriers are too heavy for bands, the values are only formal.

With holes, which are too heavy for band transport, so that these are formal values, BoltzTraP2's sums give the following, with S in μV/K:

| T (K) | Net doping per cm³ | Fermi level into the band (eV) | S xx | S yy | S zz | Mean S | Mean S in the second model | σ/τ (S/(m s)) |
| --- | --- | --- | --- | --- | --- | --- | --- | --- |
| 300 | 10¹⁷ | −0.225 | +917 | +818 | +842 | +907 | +948 | 3.60×10¹⁴ |
| 300 | 3×10¹⁷ | −0.196 | +822 | +723 | +747 | +813 | +853 | 1.08×10¹⁵ |
| 300 | 10¹⁸ | −0.165 | +718 | +619 | +643 | +709 | +749 | 3.60×10¹⁵ |
| 300 | 3×10¹⁸ | −0.137 | +624 | +524 | +549 | +614 | +655 | 1.08×10¹⁶ |
| 300 | 10¹⁹ | −0.105 | +520 | +420 | +445 | +510 | +551 | 3.59×10¹⁶ |
| 300 | 3×10¹⁹ | −0.077 | +425 | +325 | +349 | +416 | +457 | 1.08×10¹⁷ |
| 300 | 10²⁰ | −0.044 | +320 | +218 | +243 | +311 | +353 | 3.57×10¹⁷ |
| 300 | 3×10²⁰ | −0.011 | +224 | +114 | +140 | +215 | +259 | 1.06×10¹⁸ |
| 300 | 10²¹ | +0.041 | +111 | −26 | +3 | +106 | +147 | 3.45×10¹⁸ |
| 600 | 10¹⁷ | −0.479 | +935 | +851 | +860 | +930 | +960 | 3.34×10¹⁴ |
| 600 | 3×10¹⁷ | −0.422 | +840 | +757 | +765 | +836 | +865 | 1.00×10¹⁵ |
| 600 | 10¹⁸ | −0.360 | +736 | +653 | +662 | +732 | +761 | 3.34×10¹⁵ |
| 600 | 3×10¹⁸ | −0.303 | +641 | +558 | +567 | +637 | +666 | 1.00×10¹⁶ |
| 600 | 10¹⁹ | −0.240 | +538 | +454 | +463 | +533 | +563 | 3.33×10¹⁶ |
| 600 | 3×10¹⁹ | −0.183 | +443 | +359 | +368 | +439 | +468 | 9.99×10¹⁶ |
| 600 | 10²⁰ | −0.119 | +338 | +254 | +262 | +334 | +362 | 3.32×10¹⁷ |
| 600 | 3×10²⁰ | −0.056 | +239 | +155 | +161 | +236 | +263 | 9.87×10¹⁷ |
| 600 | 10²¹ | +0.031 | +120 | +44 | +34 | +118 | +140 | 3.16×10¹⁸ |
| 900 | 10¹⁷ | −0.741 | +933 | +877 | +875 | +931 | +949 | 2.93×10¹⁴ |
| 900 | 3×10¹⁷ | −0.656 | +839 | +782 | +780 | +837 | +855 | 8.79×10¹⁴ |
| 900 | 10¹⁸ | −0.562 | +735 | +678 | +676 | +733 | +751 | 2.93×10¹⁵ |
| 900 | 3×10¹⁸ | −0.477 | +640 | +584 | +582 | +638 | +656 | 8.79×10¹⁵ |
| 900 | 10¹⁹ | −0.383 | +536 | +480 | +478 | +534 | +552 | 2.93×10¹⁶ |
| 900 | 3×10¹⁹ | −0.297 | +441 | +385 | +383 | +439 | +457 | 8.77×10¹⁶ |
| 900 | 10²⁰ | −0.202 | +336 | +280 | +277 | +334 | +352 | 2.91×10¹⁷ |
| 900 | 3×10²⁰ | −0.110 | +237 | +183 | +178 | +235 | +252 | 8.56×10¹⁷ |
| 900 | 10²¹ | +0.012 | +116 | +76 | +58 | +115 | +129 | 2.62×10¹⁸ |

With four different tenths of the k-points left out of the fit, the mean S at 300 K and 10¹⁹ holes per cm³ is +510.6, +510.5, +510.6 and +510.5.

With electrons, BoltzTraP2's sums give the following, with S in μV/K:

| T (K) | Net doping per cm³ | Fermi level into the band (eV) | S xx | S yy | S zz | Mean S | Mean S in the second model | σ/τ (S/(m s)) |
| --- | --- | --- | --- | --- | --- | --- | --- | --- |
| 300 | 10¹⁷ | −0.188 | −808 | −713 | −724 | −807 | −837 | 3.61×10¹⁵ |
| 300 | 3×10¹⁷ | −0.160 | −714 | −618 | −629 | −713 | −743 | 1.08×10¹⁶ |
| 300 | 10¹⁸ | −0.129 | −610 | −514 | −525 | −609 | −639 | 3.61×10¹⁶ |
| 300 | 3×10¹⁸ | −0.100 | −515 | −420 | −431 | −514 | −545 | 1.08×10¹⁷ |
| 300 | 10¹⁹ | −0.069 | −411 | −315 | −326 | −410 | −441 | 3.60×10¹⁷ |
| 300 | 3×10¹⁹ | −0.039 | −316 | −219 | −231 | −315 | −347 | 1.08×10¹⁸ |
| 300 | 10²⁰ | −0.002 | −209 | −110 | −122 | −208 | −245 | 3.58×10¹⁸ |
| 300 | 3×10²⁰ | +0.046 | −107 | −1 | −20 | −107 | −145 | 1.06×10¹⁹ |
| 300 | 10²¹ | +0.266 | −16 | −20 | −5 | −16 | −31 | 3.48×10¹⁹ |
| 600 | 10¹⁷ | −0.411 | −842 | −751 | −763 | −842 | −884 | 3.53×10¹⁵ |
| 600 | 3×10¹⁷ | −0.355 | −748 | −656 | −668 | −747 | −789 | 1.06×10¹⁶ |
| 600 | 10¹⁸ | −0.292 | −644 | −552 | −564 | −643 | −685 | 3.53×10¹⁶ |
| 600 | 3×10¹⁸ | −0.235 | −549 | −457 | −470 | −549 | −591 | 1.06×10¹⁷ |
| 600 | 10¹⁹ | −0.172 | −445 | −353 | −366 | −445 | −487 | 3.53×10¹⁷ |
| 600 | 3×10¹⁹ | −0.114 | −350 | −257 | −270 | −349 | −392 | 1.06×10¹⁸ |
| 600 | 10²⁰ | −0.044 | −244 | −149 | −163 | −243 | −286 | 3.52×10¹⁸ |
| 600 | 3×10²⁰ | +0.036 | −143 | −44 | −61 | −142 | −184 | 1.05×10¹⁹ |
| 600 | 10²¹ | +0.275 | −33 | −37 | −11 | −33 | −57 | 3.48×10¹⁹ |
| 900 | 10¹⁷ | −0.642 | −861 | −776 | −787 | −861 | −904 | 3.51×10¹⁵ |
| 900 | 3×10¹⁷ | −0.556 | −767 | −681 | −692 | −766 | −810 | 1.05×10¹⁶ |
| 900 | 10¹⁸ | −0.463 | −663 | −578 | −588 | −662 | −706 | 3.51×10¹⁶ |
| 900 | 3×10¹⁸ | −0.378 | −568 | −483 | −494 | −568 | −611 | 1.05×10¹⁷ |
| 900 | 10¹⁹ | −0.283 | −464 | −379 | −390 | −464 | −507 | 3.51×10¹⁷ |
| 900 | 3×10¹⁹ | −0.196 | −369 | −283 | −294 | −369 | −412 | 1.05×10¹⁸ |
| 900 | 10²⁰ | −0.094 | −263 | −177 | −188 | −263 | −306 | 3.50×10¹⁸ |
| 900 | 3×10²⁰ | +0.019 | −163 | −79 | −90 | −163 | −204 | 1.05×10¹⁹ |
| 900 | 10²¹ | +0.286 | −47 | −66 | −29 | −47 | −75 | 3.48×10¹⁹ |

With four different tenths of the k-points left out of the fit, the mean S at 300 K and 10¹⁹ electrons per cm³ is −410.2, −410.2, −410.3 and −410.2.

### With calculated scattering

The power factor S²σ needs the time between collisions, which the calculation of the mobility gave state by state. The figure of merit is zT = S²σT/(κₑ + κₗ), where κₑ is the heat that the carriers conduct and κₗ the lattice's. The means are for grains side by side, which is the most that a polycrystal can conduct. In their Seebeck coefficient each direction counts by its conductivity, whereas AMSET's printout, shown with the mobility, has the plain mean. By convention here, the highest power factor is sought only where the Seebeck coefficient is at least 100 μV/K in size, and the highest zT at any doping. L = κₑ/σT is the Lorenz number, which tends to π²k²/3e² in a metal. The lattice's conductivity is the polymorph's mean from its phonons in the learned potential, with that calculation's limits, which grow when it is hot: 1.2 W/(m K) at 300 K, 1.0 W/(m K) at 600 K and 1.0 W/(m K) at 900 K.

With electrons at 300 K, the tensors that AMSET returned give:

| Electrons per cm³ | σ (S/cm) | S (μV/K) | S²σ (μW/(cm K²)) | κₑ (W/(m K)) | L (10⁻⁸ V²/K²) | zT |
| --- | --- | --- | --- | --- | --- | --- |
| 3×10¹⁷ | 0.510 | −657 | 0.220 | 1.18×10⁻⁴ | 0.77 | 0.0057 |
| 10¹⁸ | 1.66 | −554 | 0.509 | 3.88×10⁻⁴ | 0.78 | 0.013 |
| 3×10¹⁸ | 4.73 | −460 | 1.00 | 0.00114 | 0.81 | 0.026 |
| 10¹⁹ | 14.3 | −359 | 1.85 | 0.00371 | 0.86 | 0.047 |
| 3×10¹⁹ | 38.6 | −267 | 2.74 | 0.0109 | 0.95 | 0.070 |
| 10²⁰ | 106 | −167 | 2.95 | 0.0375 | 1.17 | 0.074 |
| 3×10²⁰ | 232 | −96 | 2.13 | 0.123 | 1.76 | 0.050 |
| 10²¹ | 1500 | −24 | 0.865 | 0.893 | 1.98 | 0.013 |

The power factor peaks, between those rows, at 3.02 μW/(cm K²), with 6.7×10¹⁹ electrons per cm³ and S = −198 μV/K. The coarser mesh gives 4.27. The figure of merit peaks, between those rows, at 0.0762, with 6.3×10¹⁹ electrons per cm³ and S = −204 μV/K. The coarser mesh gives 0.107. The best row has zT = 2.95×10⁻⁴ W/(m K²) × 300 K / (0.0375 + 1.17) W/(m K) = 0.074.

With electrons at 900 K, the tensors that AMSET returned give:

| Electrons per cm³ | σ (S/cm) | S (μV/K) | S²σ (μW/(cm K²)) | κₑ (W/(m K)) | L (10⁻⁸ V²/K²) | zT |
| --- | --- | --- | --- | --- | --- | --- |
| 3×10¹⁷ | 0.109 | −775 | 0.0652 | 1.52×10⁻⁴ | 1.56 | 0.0058 |
| 10¹⁸ | 0.362 | −671 | 0.163 | 5.05×10⁻⁴ | 1.55 | 0.015 |
| 3×10¹⁸ | 1.08 | −577 | 0.360 | 0.00151 | 1.55 | 0.032 |
| 10¹⁹ | 3.56 | −475 | 0.801 | 0.00500 | 1.56 | 0.071 |
| 3×10¹⁹ | 10.5 | −382 | 1.53 | 0.0149 | 1.58 | 0.13 |
| 10²⁰ | 34.1 | −282 | 2.71 | 0.0497 | 1.62 | 0.23 |
| 3×10²⁰ | 104 | −190 | 3.75 | 0.158 | 1.69 | 0.29 |
| 10²¹ | 492 | −73 | 2.61 | 0.826 | 1.87 | 0.13 |

The power factor peaks, between those rows, at 3.92 μW/(cm K²), with 4.4×10²⁰ electrons per cm³ and S = −154 μV/K. The coarser mesh gives 3.69. The figure of merit peaks, between those rows, at 0.290, with 3.2×10²⁰ electrons per cm³ and S = −185 μV/K. The coarser mesh gives 0.279. The best row has zT = 3.75×10⁻⁴ W/(m K²) × 900 K / (0.158 + 1.01) W/(m K) = 0.29.

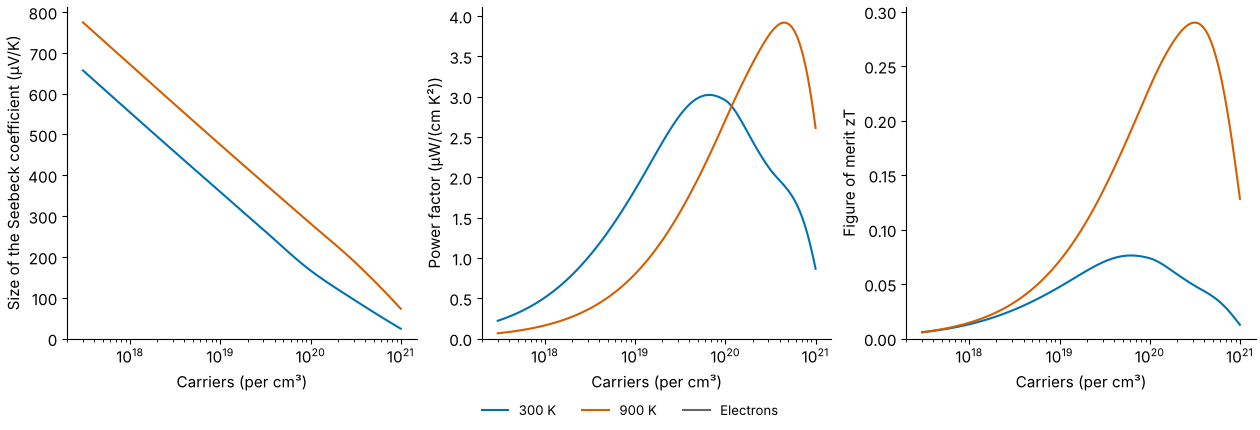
The Seebeck coefficient, power factor and figure of merit of K2NaCa6Ta6Tl2CuO24 (S98) against doping, for grains side by side, with calculated scattering rates. Each curve ends at 10²¹ per cm³, or sooner where the Fermi level lies too deep in the band for these sums. The free path is too short for the Boltzmann equation for electrons at 900 K.

### Limits

The error bar on a Seebeck coefficient from the bands alone is its largest change when a tenth of the k-points is left out of the fit. An error bar on a value with calculated scattering is its change on a coarser mesh. That covers the sampling alone, and not the functional or the model. The electrons' coupling to polar phonons is α = 2.7, and AMSET's rates are only of the first order in it, so their mobility from the Boltzmann equation is rough. Along [0 0 1] and [0 2 1] the electrons' mass is over 3, so their motion that way would be by hopping, and band transport's values along it aren't to be believed. At 900 K the electrons' free path is no more than an atomic spacing, so the Boltzmann equation fails there, with all that rests on it. Spin–orbit coupling is left out of S98, though heavy elements make up much of a band edge in the run that relaxed the cell, so that side's mass is uncertain. No power factor is given for holes. The holes' conductivity mass is over 3 electron masses, so they would go only about an atomic spacing between collisions, and band transport doesn't describe them. The holes are so heavy that they may hop, and the Seebeck coefficient of a band then doesn't apply. The error bar on zT also has that of the lattice's conductivity, 28% at 300 K and taken as the same share when hot, added in quadrature. A power factor is only as good as the mobility, whose limits it shares, and so is zT. The bands are taken as rigid, and as they are at 0 K. Whether the crystal can be doped so far, or survives these temperatures, isn't decided here.

κₗ here is the first run's. A later zT, with the recalculated κₗ, replaces the one at 300 K and 10²⁰ per cm³, and the figure still shows the first.
